# Thermoelectric transport: CrGaS3O12, polymorph F1

The bands are VASP's, in r²SCAN, with a Hubbard U where the polymorph has one.

The nominal charges in CrGaS3O12 are Cr +3, Ga +3, S +6 and O -2.

## Thermoelectric transport in CrGaS3O12 (F1)

The values are those of one ordering, F1-1, which stands for 51% of the polymorph at 300 K. The other orderings are left out, and so is the scattering by disorder. The bands, and any rates of scattering, are those of the calculation of the carriers.

### From the bands alone

The Seebeck coefficient S is the mean entropy that a carrier takes with it, over its charge. It depends on how the time between collisions changes with energy, and not on its size, so with few carriers, all of one kind, the bands nearly settle it. Rigid bands are filled to each doping. Two simple models show how much it hangs on the scattering: one time for all carriers, and a rate in proportion to the density of states, as sound waves give. σ/τ is the conductivity for each second of that one time. A mean S is tr(σS)/tr σ, in which each direction counts by its conductivity, so off-diagonal terms can put it outside the three entries shown. The second model's rate can turn the sign of S, which is that model's doing and no prediction. Where heat excites about as many carriers as the doping gives, electrons and holes cancel in S, which then hangs on the gap and on the ratio of their times.

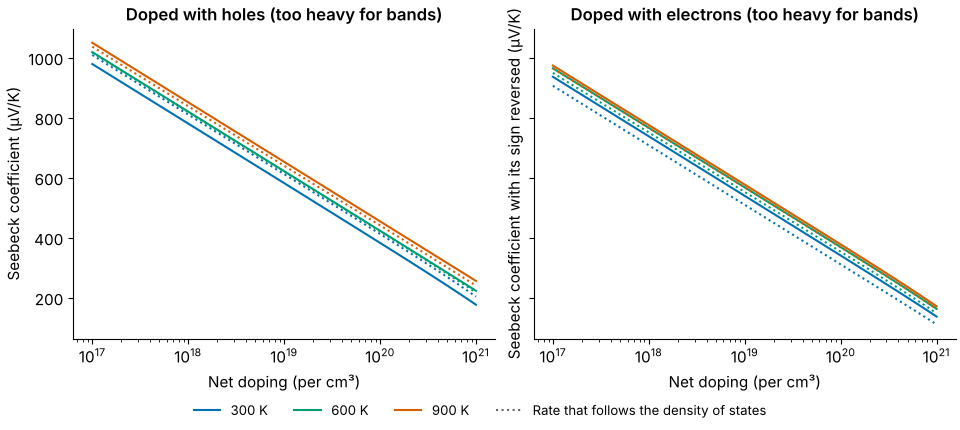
The Seebeck coefficient of CrGaS3O12 (F1) from its bands alone, for grains side by side. Solid lines give every carrier the same time between collisions, and dotted ones a rate of scattering in proportion to the density of states. Where the carriers are too heavy for bands, the values are only formal.

With holes, which are too heavy for band transport, so that these are formal values, BoltzTraP2's sums give the following, with S in μV/K:

| T (K) | Net doping per cm³ | Fermi level into the band (eV) | S xx | S yy | S zz | Mean S | Mean S in the second model | σ/τ (S/(m s)) |
| --- | --- | --- | --- | --- | --- | --- | --- | --- |
| 300 | 10¹⁷ | −0.267 | +977 | +977 | +1005 | +979 | +1009 | 5.17×10¹³ |
| 300 | 3×10¹⁷ | −0.238 | +883 | +883 | +910 | +884 | +914 | 1.55×10¹⁴ |
| 300 | 10¹⁸ | −0.207 | +779 | +779 | +806 | +780 | +811 | 5.17×10¹⁴ |
| 300 | 3×10¹⁸ | −0.179 | +684 | +684 | +711 | +686 | +716 | 1.55×10¹⁵ |
| 300 | 10¹⁹ | −0.147 | +580 | +580 | +608 | +582 | +612 | 5.17×10¹⁵ |
| 300 | 3×10¹⁹ | −0.119 | +485 | +485 | +513 | +487 | +517 | 1.55×10¹⁶ |
| 300 | 10²⁰ | −0.087 | +381 | +381 | +410 | +383 | +413 | 5.13×10¹⁶ |
| 300 | 3×10²⁰ | −0.058 | +284 | +284 | +316 | +286 | +316 | 1.51×10¹⁷ |
| 300 | 10²¹ | −0.022 | +174 | +174 | +217 | +177 | +203 | 4.74×10¹⁷ |
| 600 | 10¹⁷ | −0.553 | +1013 | +1013 | +1075 | +1019 | +1017 | 3.73×10¹³ |
| 600 | 3×10¹⁷ | −0.496 | +918 | +918 | +981 | +924 | +923 | 1.12×10¹⁴ |
| 600 | 10¹⁸ | −0.434 | +814 | +814 | +877 | +820 | +819 | 3.72×10¹⁴ |
| 600 | 3×10¹⁸ | −0.377 | +720 | +720 | +782 | +726 | +724 | 1.12×10¹⁵ |
| 600 | 10¹⁹ | −0.315 | +616 | +616 | +678 | +622 | +620 | 3.72×10¹⁵ |
| 600 | 3×10¹⁹ | −0.258 | +521 | +521 | +584 | +527 | +526 | 1.12×10¹⁶ |
| 600 | 10²⁰ | −0.195 | +417 | +417 | +480 | +423 | +421 | 3.70×10¹⁶ |
| 600 | 3×10²⁰ | −0.137 | +322 | +322 | +385 | +328 | +325 | 1.10×10¹⁷ |
| 600 | 10²¹ | −0.069 | +217 | +217 | +282 | +223 | +217 | 3.50×10¹⁷ |
| 900 | 10¹⁷ | −0.851 | +1040 | +1040 | +1122 | +1050 | +1037 | 3.03×10¹³ |
| 900 | 3×10¹⁷ | −0.765 | +945 | +945 | +1028 | +955 | +942 | 9.08×10¹³ |
| 900 | 10¹⁸ | −0.672 | +841 | +841 | +924 | +851 | +838 | 3.03×10¹⁴ |
| 900 | 3×10¹⁸ | −0.587 | +747 | +747 | +829 | +757 | +744 | 9.08×10¹⁴ |
| 900 | 10¹⁹ | −0.493 | +643 | +643 | +725 | +653 | +640 | 3.03×10¹⁵ |
| 900 | 3×10¹⁹ | −0.408 | +548 | +548 | +631 | +558 | +545 | 9.07×10¹⁵ |
| 900 | 10²⁰ | −0.314 | +444 | +444 | +527 | +455 | +441 | 3.01×10¹⁶ |
| 900 | 3×10²⁰ | −0.227 | +349 | +349 | +433 | +360 | +346 | 8.96×10¹⁶ |
| 900 | 10²¹ | −0.128 | +245 | +245 | +329 | +256 | +240 | 2.89×10¹⁷ |

With four different tenths of the k-points left out of the fit, the mean S at 300 K and 10¹⁹ holes per cm³ is +581.9, +582.0, +582.0 and +581.7.

With electrons, which are too heavy for band transport, so that these are formal values, BoltzTraP2's sums give the following, with S in μV/K:

| T (K) | Net doping per cm³ | Fermi level into the band (eV) | S xx | S yy | S zz | Mean S | Mean S in the second model | σ/τ (S/(m s)) |
| --- | --- | --- | --- | --- | --- | --- | --- | --- |
| 300 | 10¹⁷ | −0.245 | −932 | −932 | −941 | −936 | −906 | 1.68×10¹⁴ |
| 300 | 3×10¹⁷ | −0.216 | −837 | −837 | −847 | −842 | −812 | 5.04×10¹⁴ |
| 300 | 10¹⁸ | −0.185 | −734 | −734 | −743 | −738 | −708 | 1.68×10¹⁵ |
| 300 | 3×10¹⁸ | −0.157 | −639 | −639 | −648 | −643 | −613 | 5.04×10¹⁵ |
| 300 | 10¹⁹ | −0.126 | −535 | −535 | −545 | −539 | −510 | 1.68×10¹⁶ |
| 300 | 3×10¹⁹ | −0.097 | −440 | −440 | −450 | −445 | −415 | 5.01×10¹⁶ |
| 300 | 10²⁰ | −0.065 | −336 | −336 | −346 | −341 | −311 | 1.64×10¹⁷ |
| 300 | 3×10²⁰ | −0.036 | −240 | −240 | −251 | −245 | −216 | 4.71×10¹⁷ |
| 300 | 10²¹ | 0.000 | −131 | −131 | −145 | −137 | −111 | 1.34×10¹⁸ |
| 600 | 10¹⁷ | −0.534 | −960 | −960 | −970 | −965 | −949 | 7.66×10¹³ |
| 600 | 3×10¹⁷ | −0.477 | −865 | −865 | −875 | −870 | −855 | 2.30×10¹⁴ |
| 600 | 10¹⁸ | −0.415 | −762 | −762 | −771 | −766 | −751 | 7.66×10¹⁴ |
| 600 | 3×10¹⁸ | −0.358 | −667 | −667 | −677 | −672 | −656 | 2.30×10¹⁵ |
| 600 | 10¹⁹ | −0.296 | −563 | −563 | −573 | −568 | −552 | 7.65×10¹⁵ |
| 600 | 3×10¹⁹ | −0.239 | −468 | −468 | −478 | −473 | −458 | 2.29×10¹⁶ |
| 600 | 10²⁰ | −0.176 | −364 | −364 | −374 | −369 | −353 | 7.54×10¹⁶ |
| 600 | 3×10²⁰ | −0.118 | −268 | −268 | −278 | −272 | −257 | 2.19×10¹⁷ |
| 600 | 10²¹ | −0.051 | −158 | −158 | −168 | −163 | −148 | 6.48×10¹⁷ |
| 900 | 10¹⁷ | −0.829 | −970 | −970 | −978 | −974 | −964 | 4.83×10¹³ |
| 900 | 3×10¹⁷ | −0.744 | −875 | −875 | −883 | −879 | −870 | 1.45×10¹⁴ |
| 900 | 10¹⁸ | −0.650 | −772 | −772 | −779 | −775 | −766 | 4.83×10¹⁴ |
| 900 | 3×10¹⁸ | −0.565 | −677 | −677 | −685 | −681 | −671 | 1.45×10¹⁵ |
| 900 | 10¹⁹ | −0.472 | −573 | −573 | −581 | −577 | −567 | 4.82×10¹⁵ |
| 900 | 3×10¹⁹ | −0.386 | −478 | −478 | −486 | −482 | −472 | 1.44×10¹⁶ |
| 900 | 10²⁰ | −0.292 | −374 | −374 | −382 | −378 | −368 | 4.76×10¹⁶ |
| 900 | 3×10²⁰ | −0.205 | −278 | −278 | −285 | −281 | −272 | 1.39×10¹⁷ |
| 900 | 10²¹ | −0.105 | −167 | −167 | −176 | −171 | −162 | 4.17×10¹⁷ |

With four different tenths of the k-points left out of the fit, the mean S at 300 K and 10¹⁹ electrons per cm³ is −539.4, −539.2, −539.5 and −539.3.

### Limits

The error bar on a Seebeck coefficient from the bands alone is its largest change when a tenth of the k-points is left out of the fit. That covers the sampling alone, and not the functional or the model. Two of the electrons' bands meet within 0.1 eV of the edge. The series rounds such a crossing, which can move the mass by more than its error bar. U − J is 2.3 eV on Cr d, as fixed by matching HSE06's moment in this compound. The moments were started opposed, as in the lowest of the calculated orders that fit this cell, and the cell ended with 0.0 μB. That state is kept at every temperature. Any open shell's filling is the one in which the run settled, and wasn't compared with others. No power factor is given. Moments that heat has disordered would scatter the carriers and change their bands, which this calculation leaves out. The holes are so heavy that they may hop, and the Seebeck coefficient of a band then doesn't apply. The electrons are so heavy that they may hop, and the Seebeck coefficient of a band then doesn't apply. The bands are taken as rigid, and as they are at 0 K. Whether the crystal can be doped so far, or survives these temperatures, isn't decided here.
